# The statistical mechanics of TlPd2Cl5

The nominal charges in TlPd2Cl5 are Tl +1, Pd +2 and Cl -1. This works out the orderings within each of its polymorphs, which polymorph is lowest at each temperature, and whether it would split into other compounds. These energies come from a learned interatomic potential, not from DFT, and are for static structures at zero pressure. Heights are in meV per atom above the lowest state that the search found. A structure is given by its space group, its conventional cell in Å and degrees, and one atom of each site, with its Wyckoff position and fractional coordinates. Wave vectors and meshes refer to the primitive cell that was calculated, which isn't always the one printed. An atom's neighbours are those within 1.2 times the distance of its nearest, with each distance scaled by the two atoms' covalent radii, and any within the sum of those radii.

## Exchanges

The energy in eV to exchange two atoms and relax, from the cheapest to the dearest exchange tried:
In S1, in a cell of 32 atoms: Pd with Tl, 1.22 to 2.80.
In S2, in a cell of 32 atoms: Pd with Tl, 1.39 to 2.78.
In S3, in a cell of 32 atoms: Pd with Tl, 0.93 to 2.86.
In S4, in a cell of 32 atoms: Pd with Tl, 1.42 to 2.65.
In S5, in a cell of 32 atoms: Pd with Tl, 0.95 to 2.68.
In S6, in a cell of 32 atoms: Pd with Tl, 1.17 to 1.84.
In S7, in a cell of 64 atoms: Pd with Tl, 1.40 to 2.90.
In S8, in a cell of 32 atoms: Pd with Tl, 1.13 to 2.91.
In S9, in a cell of 64 atoms: Pd with Tl, 1.46 to 2.86.
In S10, in a cell of 32 atoms: Pd with Tl, 1.32 to 2.83.
In S11, in a cell of 32 atoms: Pd with Tl, 1.53 to 2.98.
In S12, in a cell of 32 atoms: Pd with Tl, 0.78 to 1.18.

## Competing phases

66 phases of these elements were relaxed in the same potential. They are known or predicted structures, some with an element swapped. The lowest mixture of them with the composition TlPd2Cl5, by shares of the atoms, with formation energies in eV per atom:
0.4375 of Tl2PdCl4 (P4/mmm), -0.8252
0.5625 of PdCl2 (P21/c), -0.5221
The mixture's formation energy is -0.6547 and that of the lowest state of TlPd2Cl5 is -0.6425 eV per atom, so the crystal lies 12.2 meV/atom above the mixture at 0 K, without zero-point energy. At 0 K in this potential, TlPd2Cl5 is unstable against decomposition into Tl2PdCl4 and PdCl2. A competing phase that the list lacks would raise that height.

Other phases, with the space group that each started in, its formation energy in eV per atom and its height in meV per atom above that mixture's plane, which isn't unique, as the mixture has fewer phases than elements:
Pd (Fm-3m) 0.000, 0
Tl4Pd3Cl10 (I-42d) -0.767, +5
TlPd8 (I4/mmm) -0.141, +6
TlPd5 (C2/m) -0.211, +9
Tl3PdCl5 (Pbca) -0.862, +14
PdCl2 (R-3) -0.508, +14
PdCl2 (R-3m) -0.508, +14
Pd (P63/mmc) 0.014, +14
TlPd7 (Fm-3m) -0.148, +17
PdCl2 (P21/c) -0.502, +20
TlPd3 (I4/mmm) -0.310, +20
TlPd3 (I4/mmm) -0.309, +22
Pd (P63/mmc) 0.030, +30
TlPdCl3 (P-1) -0.693, +41
Tl3Pd13 (Amm2) -0.199, +48
TlPd3 (Pm-3m) -0.280, +50
TlPd5 (Pnma) -0.169, +51
Tl2Pd5 (Pnma) -0.310, +67
TlCl (Pm-3m) -0.981, +72
Tl5Pd13 (C2/m) -0.292, +75
Tl3Pd7 (C2/m) -0.317, +79
TlCl (Cmcm) -0.973, +79
Tl2PdCl5 (P4/mmm) -0.736, +84
Tl2Cl3 (Pnma) -0.915, +84
TlCl (Fm-3m) -0.959, +93
Tl2PdCl6 (Fm-3m) -0.723, +93
TlPd2 (Pnma) -0.323, +118
Tl5Cl9 (R-3c) -0.852, +124
TlCl2 (I41/a) -0.834, +128
TlCl2 (Pnna) -0.825, +138
Tl3Pd5 (Pbam) -0.314, +181
Tl5Cl6 (C2/m) -0.845, +184
Tl3Cl7 (Pna21) -0.758, +187
Tl2PdCl8 (P21/c) -0.619, +191
PdCl3 (C2/c) -0.372, +215
Tl9Pd13 (P-3m1) -0.325, +216
Tl2Pd3 (P63/mmc) -0.308, +220
TlCl3 (C2/m) -0.693, +225
TlCl3 (P-1) -0.693, +225
PdCl3 (P-1) -0.337, +251
PdCl4 (Pbca) -0.263, +364
TlCl4 (C2/m) -0.526, +365
PdCl4 (C2/c) -0.256, +371
TlPd (P213) -0.257, +404
TlPd (R-3) -0.245, +416
TlPd (P63/mmc) -0.220, +441
TlCl5 (Pm) -0.404, +469
PdCl5 (P-1) -0.143, +510
Tl4Pd3 (C2/m) -0.215, +540
Tl7Pd5 (I4mm) -0.214, +558
Tl3Pd2 (P-3m1) -0.211, +582
Tl2Pd (I4/mcm) -0.214, +667
Tl2Pd (Fm-3m) -0.143, +738
Tl7Pd3 (Im-3m) -0.180, +746
Cl2 (Cmce) 0.000, +783
Tl5Pd2 (C2/c) -0.119, +826
Cl2 (P42/ncm) 0.080, +863
Tl4Pd (P4/nbm) -0.075, +982
Tl5Pd (Pmma) -0.056, +1045
Tl5Pd (I4/mcm) -0.035, +1067
Tl (P63/mmc) 0.000, +1322
Tl (Im-3m) 0.000, +1322
Tl (Fm-3m) 0.002, +1324
Tl (P63/mmc) 0.003, +1325

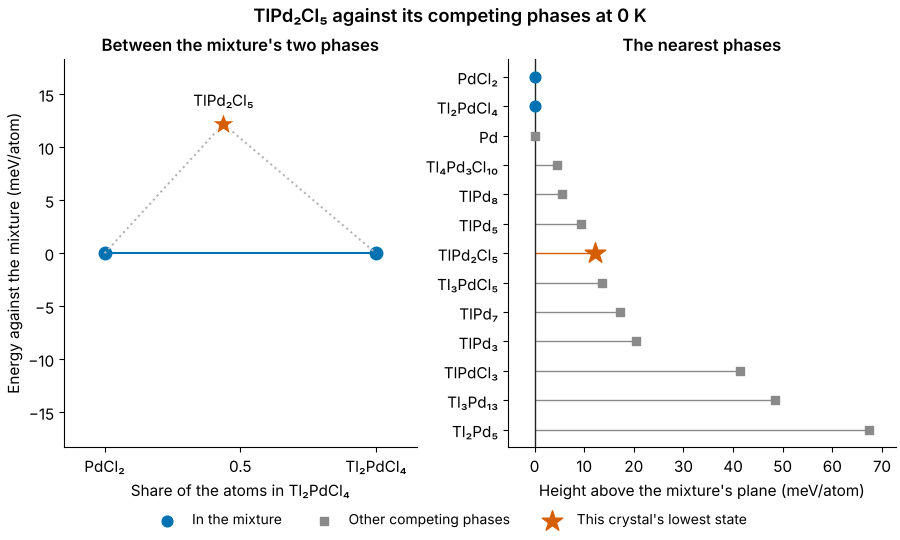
At 0 K the lowest state of TlPd2Cl5 lies 12.2 meV/atom above the lowest mixture of the competing phases that were tried, which by shares of the atoms is 56% PdCl2 and 44% Tl2PdCl4. On the right, the lowest form of each nearby phase is set against a plane through the mixture's energies. With fewer phases than elements that plane isn't unique, so the other phases' heights depend on its choice.

## The polymorphs against temperature

A polymorph is one ordered structure, or one framework with all its orderings, and states of nearly the same structure count as one. Its free energy is its static energy, with the free energy of its own orderings if it has any, plus harmonic vibrations, which for a framework are interpolated between those of up to three orderings. The symmetry copies of a framework's lowest ordering don't count as entropy in it. Polymorphs don't mix: at each temperature the crystal takes the one of lowest free energy. The harmonic estimate flatters floppy frameworks, above all when hot, and knows nothing of melting. Orderings are worked out for only a few frameworks at most, so any other polymorph has no entropy of mixing, and its free energy is an upper bound.

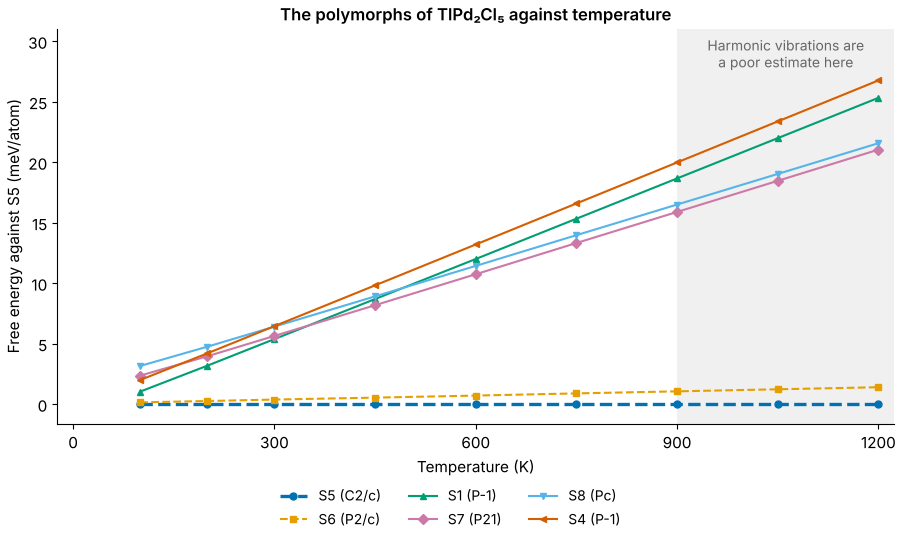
The free energies of the 6 polymorphs that come nearest to the lowest at some temperature up to 900 K, each with harmonic vibrations and any orderings of its own. The lowest is S5 from 100 to 900 K. The next is S6 at 300 K, 0.4 meV/atom higher, and S6 at 900 K, 1.1 meV/atom higher. Dashed lines are rough: S5 and S6 owe much to soft modes, where the harmonic estimate is poor.

